# Isotope shifts of the vibrations: SbWS4F, polymorph S2

The nominal charges in SbWS4F are Sb +3, W +6, S -2 and F -1.

The modes are from r²SCAN+rVV10, in our DFT code.

Changing an isotope changes the masses and leaves the force constants alone, so the shifts show which atoms each line belongs to. The dynamical matrix was built again from the force constants that were calculated for the vibrations at Γ, with each of the elements below in turn given another mass, and modes were paired by the overlap of their eigenvectors. A star marks a pair whose squared overlap is under 0.7, where the new mass mixes neighbouring modes and the shift means little. The masses are physical constants.

| Element | Usual mass (amu) | Substituted mass (amu) |
| --- | --- | --- |
| S | 32.060 | 33.968 |
| Sb | 121.760 | 122.904 |

| cm⁻¹ | Symmetry | S's share (%), and shift with ³⁴S (cm⁻¹) | Sb's share (%), and shift with ¹²³Sb (cm⁻¹) |
| --- | --- | --- | --- |
| 12.1 | A | 28, -0.10 | 34, -0.02 |
| 17.6 | A | 24, -0.12 | 37, -0.03 |
| 22.4 | A | 33, -0.22 | 62, -0.06 |
| 25.6 | A | 44, -0.33 | 54, -0.07 |
| 34.5 | A | 20, -0.21 | 41, -0.07 |
| 37.7 | A | 21, -0.24 | 65, -0.11 |
| 40.8 | A | 46, -0.56 | 48, -0.09 |
| 43.8 | A | 41, -0.53 | 51, -0.11 |
| 46.9 | A | 61, -0.82 | 36, -0.08 |
| 48.2 | A | 18, -0.34 | 47, -0.11 |
| 49.8 | A | 73, -0.95 | 21, -0.05 |
| 53.4 | A | 8, -0.13 | 23, -0.06 |
| 57.3 | A | 46, -0.80 | 47, -0.13 |
| 61.4 | A | 48, -0.83 | 44, -0.13 |
| 63.1 | A | 24, -0.46 | 30, -0.09 |
| 64.7 | A | 7, -0.12 | 30, -0.09 |
| 67.6 | A | 23, -0.43 | 40, -0.13 |
| 73.2 | A | 51, -1.06 | 39, -0.13 |
| 77.7 | A | 39, -0.90 | 42, -0.15 |
| 81.6 | A | 55, -1.30 | 19, -0.07 |
| 82.1 | A | 59, -1.38 | 25, -0.09 |
| 85.2 | A | 37, -0.91 | 59, -0.23 |
| 89.8 | A | 43, -1.14 | 53, -0.22 |
| 93.7 | A | 6, -0.16 | 64, -0.28 |
| 94.5 | A | 17, -0.44 | 29, -0.13 |
| 96.5 | A | 28, -0.79 | 4, -0.02 |
| 96.7 | A | 29, -0.83 | 4, -0.02 |
| 100.0 | A | 42, -1.29 | 52, -0.24 |
| 102.7 | A | 15, -0.47 | 68, -0.33 |
| 103.9 | A | 48, -1.32 | 50, -0.24 |
| 106.4 | A | 73, -2.19 | 24, -0.12 |
| 119.3 | A | 24, -0.86 | 1, 0.00 |
| 119.6 | A | 24, -0.85 | 0, 0.00 |
| 123.0 | A | 69, -2.40 | 22, -0.13 |
| 125.4 | A | 74, -2.59 | 24, -0.14 |
| 128.4 | A | 76, -2.85 | 10, -0.06 |
| 131.0 | A | 62, -2.53 | 14, -0.09 |
| 132.8 | A | 36, -1.34 | 8, -0.05 |
| 134.3 | A | 44, -1.66 | 20, -0.12 |
| 139.3 | A | 67, -2.76 | 13, -0.08 |
| 141.0 | A | 40, -1.51 | 29, -0.19 |
| 144.3 | A | 10, -0.42 | 0, 0.00 |
| 144.9 | A | 10, -0.42 | 0, 0.00 |
| 146.4 | A | 19, -0.82 | 0, 0.00 |
| 153.7 | A | 15, -0.69 | 0, 0.00 |
| 153.9 | A | 14, -0.67 | 0, 0.00 |
| 154.3 | A | 16, -0.71 | 0, 0.00 |
| 154.7 | A | 17, -0.77 | 0, 0.00 |
| 156.6 | A | 43, -1.75 | 9, -0.07 |
| 158.6 | A | 49, -2.10 | 8, -0.06 |
| 176.2 | A | 10, -0.52 | 0, 0.00 |
| 184.5 | A | 64, -3.74 | 3, -0.02 |
| 187.4 | A | 17, -0.76* | 0, 0.00 |
| 187.6 | A | 16, -0.74* | 0, 0.00 |
| 191.1 | A | 88, -5.15* | 7, -0.06 |
| 195.6 | A | 41, -2.01 | 7, -0.06 |
| 214.3 | A | 77, -5.02 | 8, -0.08 |
| 216.0 | A | 80, -4.91 | 7, -0.07 |
| 221.9 | A | 11, -0.49 | 6, -0.06 |
| 226.9 | A | 11, -0.30 | 5, -0.05 |
| 230.2 | A | 15, -0.25 | 3, -0.03 |
| 230.6 | A | 79, -5.51 | 18, -0.20 |
| 230.8 | A | 73, -5.37 | 18, -0.19 |
| 268.2 | A | 5, -0.51 | 16, -0.20 |
| 272.9 | A | 41, -3.79 | 12, -0.15 |
| 283.1 | A | 82, -6.48 | 14, -0.19 |
| 289.3 | A | 53, -4.12 | 9, -0.12 |
| 295.8 | A | 100, -8.42 | 0, 0.00 |
| 297.7 | A | 99, -8.42 | 0, -0.01 |
| 298.8 | A | 89, -7.56 | 10, -0.14 |
| 299.4 | A | 88, -7.38 | 8, -0.12 |
| 303.1 | A | 89, -7.64 | 11, -0.15 |
| 304.4 | A | 83, -6.97 | 13, -0.18 |
| 310.9 | A | 83, -7.28 | 17, -0.24 |
| 312.2 | A | 82, -7.21 | 17, -0.25 |
| 318.5 | A | 99, -8.99 | 0, 0.00 |
| 318.8 | A | 99, -8.97 | 0, 0.00 |
| 325.5 | A | 100, -9.27 | 0, 0.00 |
| 335.7 | A | 100, -9.54 | 0, 0.00 |
| 337.3 | A | 100, -9.57 | 0, 0.00 |
| 344.8 | A | 78, -7.60 | 0, 0.00 |
| 347.1 | A | 95, -9.54 | 0, 0.00 |
| 349.2 | A | 93, -9.46 | 0, 0.00 |
| 349.6 | A | 91, -9.52 | 0, 0.00 |
| 349.8 | A | 84, -7.74* | 0, 0.00 |
| 351.0 | A | 81, -7.93 | 0, 0.00 |
| 355.3 | A | 77, -7.33* | 0, 0.00 |
| 356.8 | A | 96, -10.33* | 0, -0.01 |
| 357.2 | A | 98, -10.03 | 0, 0.00 |
| 358.3 | A | 79, -8.43* | 0, 0.00 |
| 358.9 | A | 87, -8.90 | 0, -0.01 |
| 359.2 | A | 83, -8.25* | 6, -0.16 |
| 359.4 | A | 83, -8.34* | 10, -0.10 |
| 360.9 | A | 95, -9.69 | 0, 0.00 |
| 361.5 | A | 82, -8.35 | 17, -0.28 |
| 361.7 | A | 95, -9.82 | 0, 0.00 |
| 364.5 | A | 97, -9.94 | 0, 0.00 |
| 365.6 | A | 95, -9.78 | 0, 0.00 |
| 367.3 | A | 85, -8.82 | 0, 0.00 |
| 368.2 | A | 85, -8.90 | 0, 0.00 |
| 374.7 | A | 98, -10.49 | 0, 0.00 |
| 375.6 | A | 85, -9.00 | 0, 0.00 |
| 386.3 | A | 77, -8.47 | 0, 0.00 |
| 387.0 | A | 79, -8.63 | 0, 0.00 |
| 394.6 | A | 90, -10.13 | 0, 0.00 |
| 397.1 | A | 90, -10.20 | 0, 0.00 |
| 406.2 | A | 99, -11.50 | 0, -0.01 |
| 408.0 | A | 99, -11.53 | 0, -0.01 |
| 409.6 | A | 92, -10.72 | 0, 0.00 |
| 412.0 | A | 92, -10.82 | 0, 0.00 |
| 414.5 | A | 92, -10.89 | 0, 0.00 |
| 423.4 | A | 100, -12.05 | 0, 0.00 |
| 440.9 | A | 75, -9.34 | 0, 0.00 |
| 469.0 | A | 3, 0.51 | 10, -0.23 |
| 477.1 | A | 95, -13.68 | 1, -0.01 |
| 479.0 | A | 94, -13.59 | 1, -0.02 |
| 486.2 | A | 7, -0.36 | 12, -0.26 |
| 491.9 | A | 100, -13.96 | 0, 0.00 |
| 493.2 | A | 99, -14.00 | 0, 0.00 |
| 516.3 | A | 1, -0.08 | 13, -0.32 |
| 518.1 | A | 1, -0.11 | 13, -0.31 |
| 553.4 | A | 1, -0.11 | 13, -0.34 |
| 577.4 | A | 1, -0.09 | 14, -0.38 |

For a small change of mass, or a mode that the element dominates, and unless the mode mixes with a near one of its own symmetry, a shift is close to ω[√(1 − s(1 − m/m′)) − 1], where m and m′ are the two masses and s is the element's share of the kinetic energy. That is exact for a diatomic molecule, and for any mode to first order in the change of mass. For the mode at 493 cm⁻¹ (A) with ³⁴S that is 493.2 × [√(1 − 0.995 × 0.0562) − 1] = -13.98 cm⁻¹, against -14.00 from the whole matrix. The shifts are harmonic, and leave out the change of volume and the disorder of a mixture of isotopes.

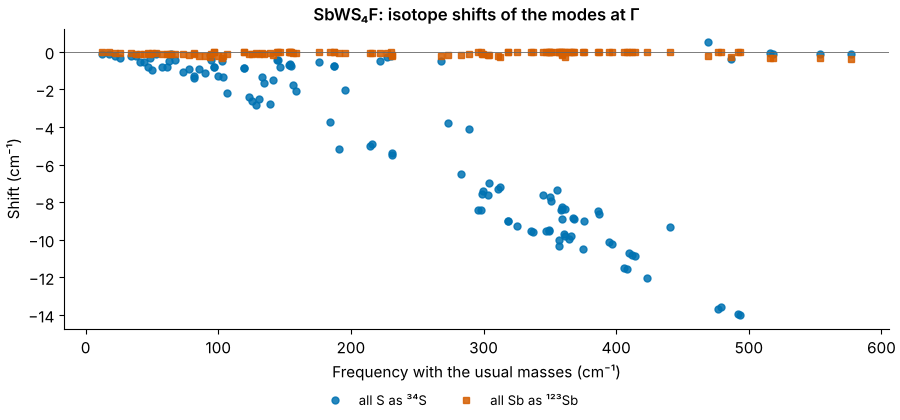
How far each real mode at Γ of polymorph S2 of SbWS4F moves when all atoms of one element are given another isotope's mass.
